# Piezoelectricity, polarisation and second harmonics: LuTa3SeBr22, polymorph S2

The nominal charges in LuTa3SeBr22 are Lu +3, Ta +5, Se +4 and Br -1.

## Strained cells

The point group 1 has no inversion centre, so a strain can polarise the crystal. The relaxed cell was strained in each of the six ways, in both senses, with the atoms held at their fractional places. Each cell gave its polarisation as a Berry phase, its stress and its forces, in r²SCAN+rVV10 in our DFT code, on a mesh of 5×4×2 k-points. Shears are engineering strains, and a positive stress is a tension. The phases are along the cell's three vectors, in cycles, and only their changes mean anything. For each cell our DFT code printed the axis, the mesh, and the electronic, ionic and total phases, and returned the stress in GPa, as xx, yy, zz, yz, xz and xy, and the forces in eV/Å:

```
strain xx +1%
b1 5×4×2 -0.60069592 125.60654499 125.00584907
b2 5×4×2 -0.73472598 113.74139904 113.00667306
b3 5×4×2 -0.23830642 107.22675180 106.98844538
stress 0.9156 0.3842 0.2990 -0.0371 -0.0576 0.1743
Se1 -0.00223 -0.00126 -0.00610
Br1 -0.07241 0.02749 -0.07137
Br2 -0.07001 -0.06568 0.01332
Br3 -0.19083 -0.10018 0.00701
Br4 -0.08340 0.03550 -0.01117
Br5 0.19898 0.08837 -0.05538
Br6 0.06450 -0.02914 0.02182
Br7 0.04207 -0.01892 0.03544
Br8 0.05813 0.05210 0.00283
Br9 -0.07244 0.06368 0.03866
Br10 -0.19480 -0.08532 0.05274
Br11 -0.20063 -0.08723 0.05552
Br12 0.07456 0.06430 -0.02395
Br13 0.07576 -0.03004 0.07194
Br14 0.18891 0.09775 -0.00594
Br15 -0.04672 0.03608 0.01706
Br16 -0.07412 0.03103 -0.07070
Br17 0.07003 -0.06468 -0.03848
Br18 -0.06108 0.03464 0.00214
Br19 0.18516 0.09640 -0.00940
Br20 0.08400 -0.03601 0.00966
Br21 -0.05716 -0.04014 0.02931
Br22 0.07126 -0.06293 -0.03859
Lu1 -0.00271 -0.01334 -0.03855
Ta1 -0.01222 -0.00609 -0.01292
Ta2 0.02099 0.00958 0.01731
Ta3 0.00641 0.00405 0.00777

strain xx -1%
b1 5×4×2 -0.59926876 125.60654499 125.00727624
b2 5×4×2 -0.73564236 113.74139904 113.00575667
b3 5×4×2 -0.23856505 107.22675180 106.98818675
stress -0.9688 -0.4123 -0.3181 0.0435 0.0657 -0.1992
Se1 0.00422 0.00032 0.00313
Br1 0.07411 -0.02860 0.07315
Br2 0.07738 0.06880 -0.01637
Br3 0.20142 0.10837 -0.00818
Br4 0.08518 -0.03654 0.00950
Br5 -0.20948 -0.09523 0.05999
Br6 -0.06431 0.02855 -0.02207
Br7 -0.04256 0.01678 -0.03426
Br8 -0.06357 -0.05643 -0.00019
Br9 0.07331 -0.06604 -0.03937
Br10 0.20477 0.09231 -0.05720
Br11 0.21330 0.09629 -0.06088
Br12 -0.07940 -0.06753 0.02508
Br13 -0.07647 0.03084 -0.07416
Br14 -0.19974 -0.10585 0.00765
Br15 0.04482 -0.03267 -0.01448
Br16 0.07466 -0.03135 0.07334
Br17 -0.07113 0.06722 0.03900
Br18 0.06227 -0.03557 -0.00121
Br19 -0.19547 -0.10320 0.00884
Br20 -0.08658 0.03614 -0.01369
Br21 0.06181 0.04594 -0.03101
Br22 -0.07249 0.06564 0.03913
Lu1 0.00189 0.01318 0.03941
Ta1 0.01281 0.00422 0.01333
Ta2 -0.02291 -0.01103 -0.01047
Ta3 -0.00785 -0.00455 -0.00802

strain yy +1%
b1 5×4×2 -0.60027224 125.60654499 125.00627275
b2 5×4×2 -0.73550220 113.74139904 113.00589683
b3 5×4×2 -0.23832488 107.22675180 106.98842692
stress 0.3858 0.8343 0.3155 0.0696 -0.0717 -0.0129
Se1 0.01166 -0.05986 -0.05730
Br1 -0.02770 0.04515 -0.05927
Br2 -0.02774 -0.08107 -0.01046
Br3 -0.08379 -0.10191 0.00889
Br4 -0.02996 0.12129 0.00358
Br5 0.07708 0.08967 -0.02646
Br6 0.04560 -0.09855 -0.00556
Br7 0.02488 -0.04214 0.03497
Br8 0.01221 0.09903 0.01839
Br9 -0.08030 0.20380 0.07661
Br10 -0.07455 -0.09106 0.02866
Br11 -0.07726 -0.08842 0.02609
Br12 0.04082 0.04801 -0.01763
Br13 0.02827 -0.04727 0.06146
Br14 0.08499 0.10252 -0.00784
Br15 -0.05409 0.13291 0.05870
Br16 -0.03056 0.04848 -0.05953
Br17 0.08041 -0.20383 -0.07451
Br18 -0.02622 0.10171 0.01193
Br19 0.08003 0.10053 -0.01174
Br20 0.02990 -0.11979 -0.00602
Br21 -0.01986 -0.04694 0.02533
Br22 0.07838 -0.19938 -0.08069
Lu1 -0.00475 0.00086 0.00623
Ta1 0.06235 -0.08937 -0.04702
Ta2 -0.06012 0.09019 0.04985
Ta3 -0.05968 0.08544 0.05335

strain yy -1%
b1 5×4×2 -0.59966864 125.60654499 125.00687635
b2 5×4×2 -0.73487323 113.74139904 113.00652581
b3 5×4×2 -0.23854871 107.22675180 106.98820308
stress -0.4105 -0.8823 -0.3342 -0.0842 0.0817 0.0190
Se1 -0.01215 0.06275 0.05848
Br1 0.02865 -0.04592 0.05960
Br2 0.02952 0.08188 0.01107
Br3 0.08700 0.10409 -0.00899
Br4 0.03118 -0.12805 -0.00953
Br5 -0.07868 -0.09035 0.02634
Br6 -0.04670 0.10123 0.00956
Br7 -0.02536 0.04078 -0.03270
Br8 -0.01146 -0.10247 -0.01931
Br9 0.08632 -0.21696 -0.08257
Br10 0.07593 0.09219 -0.02866
Br11 0.08090 0.09130 -0.02668
Br12 -0.04214 -0.04582 0.01725
Br13 -0.02804 0.04760 -0.06237
Br14 -0.08869 -0.10455 0.00844
Br15 0.05552 -0.13723 -0.06074
Br16 0.03040 -0.04846 0.06078
Br17 -0.08692 0.21727 0.08019
Br18 0.02770 -0.10769 -0.01393
Br19 -0.08357 -0.10181 0.01023
Br20 -0.03187 0.12549 0.00626
Br21 0.02023 0.04935 -0.02619
Br22 -0.08455 0.21231 0.08691
Lu1 0.00502 -0.00191 -0.00793
Ta1 -0.06868 0.09369 0.05349
Ta2 0.06614 -0.09727 -0.04873
Ta3 0.06430 -0.09146 -0.06027

strain zz +1%
b1 5×4×2 -0.59912695 125.60654499 125.00741805
b2 5×4×2 -0.73535648 113.74139904 113.00604256
b3 5×4×2 -0.23854778 107.22675180 106.98820401
stress 0.3008 0.3145 0.8225 -0.0714 0.1027 -0.0951
Se1 -0.00740 0.00870 -0.10114
Br1 -0.08533 0.08764 -0.20157
Br2 -0.00678 -0.02607 -0.02205
Br3 -0.03827 -0.02229 0.02729
Br4 -0.04073 0.04735 -0.05366
Br5 0.04826 0.02881 -0.02096
Br6 0.04126 -0.05225 0.07220
Br7 0.04813 -0.04416 0.14768
Br8 -0.00582 0.02835 0.01332
Br9 -0.03261 0.06099 0.05598
Br10 -0.05079 -0.02984 0.02530
Br11 -0.04487 -0.02707 0.02158
Br12 -0.00486 0.02427 -0.06897
Br13 0.08502 -0.08867 0.19788
Br14 0.03919 0.02636 -0.02093
Br15 -0.02096 0.04527 0.05432
Br16 -0.08312 0.08151 -0.20056
Br17 0.03270 -0.06039 -0.05722
Br18 -0.05386 0.06415 -0.04091
Br19 0.03826 0.02537 -0.02792
Br20 0.04225 -0.04620 0.05383
Br21 0.00937 -0.03356 0.07420
Br22 0.03267 -0.06117 -0.06350
Lu1 0.00387 0.00790 0.04441
Ta1 -0.05860 0.04751 -0.07187
Ta2 0.05511 -0.05276 0.07765
Ta3 0.05790 -0.03974 0.08562

strain zz -1%
b1 5×4×2 -0.60082343 125.60654499 125.00572156
b2 5×4×2 -0.73503423 113.74139904 113.00636481
b3 5×4×2 -0.23833776 107.22675180 106.98841403
stress -0.3162 -0.3353 -0.8828 0.0842 -0.1209 0.1065
Se1 0.01181 -0.01102 0.10279
Br1 0.09338 -0.09571 0.21319
Br2 0.00860 0.02510 0.02219
Br3 0.03811 0.02168 -0.02877
Br4 0.04425 -0.05166 0.06030
Br5 -0.04777 -0.02830 0.02032
Br6 -0.04361 0.05493 -0.08097
Br7 -0.05239 0.04634 -0.15523
Br8 0.00651 -0.02998 -0.01247
Br9 0.03222 -0.06377 -0.05609
Br10 0.05021 0.02965 -0.02483
Br11 0.04607 0.02865 -0.02169
Br12 0.00833 -0.02383 0.07469
Br13 -0.09164 0.09621 -0.20949
Br14 -0.03967 -0.02613 0.02235
Br15 0.01755 -0.04266 -0.05224
Br16 0.08970 -0.08824 0.21314
Br17 -0.03288 0.06344 0.05750
Br18 0.05832 -0.06941 0.04861
Br19 -0.03834 -0.02392 0.02733
Br20 -0.04684 0.04954 -0.06600
Br21 -0.01407 0.03767 -0.08120
Br22 -0.03272 0.06435 0.06390
Lu1 -0.00560 -0.00850 -0.04791
Ta1 0.06247 -0.05370 0.07424
Ta2 -0.05909 0.05619 -0.07347
Ta3 -0.06292 0.04305 -0.09018

strain yz +2%
b1 5×4×2 -0.60258859 125.60654499 125.00395640
b2 5×4×2 -0.73488961 113.74139904 113.00650942
b3 5×4×2 -0.23872953 107.22675180 106.98802227
stress -0.0905 0.1316 -0.1809 0.6620 -0.1794 -0.1531
Se1 0.03682 -0.12008 0.01544
Br1 0.07865 -0.12888 0.16960
Br2 0.04637 -0.03395 -0.05823
Br3 0.01928 0.03692 -0.04034
Br4 -0.00671 0.00067 0.11359
Br5 -0.04725 -0.03724 0.06565
Br6 0.02793 -0.01918 -0.10218
Br7 -0.05353 0.07393 -0.10206
Br8 -0.02600 0.03836 0.06017
Br9 -0.08281 0.16888 0.10445
Br10 0.04657 0.04053 -0.06399
Br11 0.04946 0.03808 -0.06897
Br12 0.00504 -0.04889 0.05111
Br13 -0.08123 0.13178 -0.17170
Br14 -0.01440 -0.03532 0.04490
Br15 -0.05432 0.11831 0.09945
Br16 0.07960 -0.12680 0.16240
Br17 0.08459 -0.16721 -0.10666
Br18 0.01491 0.01710 0.12267
Br19 -0.02552 -0.04388 0.04667
Br20 0.00225 -0.00097 -0.11182
Br21 0.00534 0.05973 -0.07652
Br22 0.08162 -0.17296 -0.11298
Lu1 -0.01689 0.01562 0.02156
Ta1 0.18148 -0.19227 0.08669
Ta2 -0.16977 0.19606 -0.08486
Ta3 -0.18147 0.19163 -0.06406

strain yz -2%
b1 5×4×2 -0.59741656 125.60654499 125.00912843
b2 5×4×2 -0.73552469 113.74139904 113.00587435
b3 5×4×2 -0.23821203 107.22675180 106.98853976
stress 0.0704 -0.1756 0.1305 -0.6577 0.1787 0.1721
Se1 -0.03516 0.12196 -0.01247
Br1 -0.07266 0.12189 -0.15634
Br2 -0.04599 0.03761 0.06083
Br3 -0.01837 -0.03678 0.03797
Br4 0.00961 -0.01213 -0.11710
Br5 0.04510 0.03559 -0.06362
Br6 -0.03209 0.03021 0.10259
Br7 0.05043 -0.07151 0.09513
Br8 0.02939 -0.04594 -0.06202
Br9 0.08910 -0.18188 -0.10801
Br10 -0.04444 -0.03852 0.06153
Br11 -0.04504 -0.03410 0.06640
Br12 -0.00323 0.04967 -0.04657
Br13 0.07658 -0.12480 0.15853
Br14 0.01301 0.03464 -0.04194
Br15 0.05694 -0.12555 -0.10143
Br16 -0.07519 0.12111 -0.14861
Br17 -0.09103 0.18036 0.10966
Br18 -0.01069 -0.02530 -0.12242
Br19 0.02454 0.04484 -0.04677
Br20 -0.00598 0.01126 0.11001
Br21 -0.00690 -0.05662 0.07212
Br22 -0.08895 0.18734 0.11752
Lu1 0.01614 -0.01846 -0.02536
Ta1 -0.17708 0.19154 -0.08041
Ta2 0.16451 -0.19836 0.08590
Ta3 0.17745 -0.19805 0.05486

strain xz +2%
b1 5×4×2 -0.59871194 125.60654499 125.00783305
b2 5×4×2 -0.73441103 113.74139904 113.00698800
b3 5×4×2 -0.23892688 107.22675180 106.98782492
stress -0.1435 -0.1644 0.2052 -0.1735 0.6334 -0.0916
Se1 0.00154 0.06117 -0.05612
Br1 -0.14838 0.08173 -0.16608
Br2 0.01792 0.05021 -0.00760
Br3 0.04675 0.02084 -0.07229
Br4 -0.01960 -0.01215 -0.09154
Br5 -0.09314 -0.04602 0.10144
Br6 0.03876 0.02951 0.07744
Br7 0.08728 -0.05003 0.11249
Br8 -0.01700 -0.04607 0.01292
Br9 0.08401 -0.08371 -0.05126
Br10 0.08453 0.04511 -0.10129
Br11 0.09947 0.05025 -0.10133
Br12 -0.06090 0.00038 -0.01854
Br13 0.14744 -0.08436 0.16568
Br14 -0.04782 -0.01702 0.06859
Br15 0.04786 -0.04880 -0.03738
Br16 -0.14286 0.07983 -0.16209
Br17 -0.08381 0.08422 0.05115
Br18 0.00052 0.01602 -0.10401
Br19 -0.04671 -0.02155 0.06954
Br20 0.02278 0.01002 0.09340
Br21 0.04954 -0.01003 0.01237
Br22 -0.08422 0.08552 0.05701
Lu1 -0.06768 -0.01522 0.02148
Ta1 -0.08726 0.17970 -0.12958
Ta2 0.08157 -0.18108 0.13341
Ta3 0.08942 -0.17850 0.12218

strain xz -2%
b1 5×4×2 -0.60134420 125.60654499 125.00520079
b2 5×4×2 -0.73590606 113.74139904 113.00549297
b3 5×4×2 -0.23792496 107.22675180 106.98882683
stress 0.1028 0.1418 -0.2415 0.1848 -0.6458 0.0980
Se1 0.00246 -0.06304 0.05796
Br1 0.15726 -0.09109 0.18075
Br2 -0.01507 -0.04951 0.00712
Br3 -0.04271 -0.02198 0.07261
Br4 0.02804 0.00774 0.09426
Br5 0.08601 0.04437 -0.10226
Br6 -0.04426 -0.02554 -0.08162
Br7 -0.09247 0.05325 -0.12040
Br8 0.01478 0.04226 -0.01264
Br9 -0.08126 0.07852 0.05107
Br10 -0.07674 -0.04289 0.10127
Br11 -0.09023 -0.04628 0.10120
Br12 0.06428 -0.00016 0.02246
Br13 -0.15536 0.09328 -0.18029
Br14 0.04367 0.01811 -0.06882
Br15 -0.04747 0.04926 0.03956
Br16 0.15061 -0.08769 0.17731
Br17 0.08062 -0.07900 -0.05125
Br18 0.00564 -0.02094 0.11101
Br19 0.04180 0.02328 -0.07160
Br20 -0.03207 -0.00637 -0.10222
Br21 -0.05043 0.01442 -0.01831
Br22 0.08086 -0.07966 -0.05638
Lu1 0.06484 0.01340 -0.02179
Ta1 0.09480 -0.18363 0.13818
Ta2 -0.08932 0.18248 -0.13465
Ta3 -0.09828 0.17743 -0.13254

strain xy +2%
b1 5×4×2 -0.60045418 125.60654499 125.00609081
b2 5×4×2 -0.73309841 113.74139904 113.00830063
b3 5×4×2 -0.23767972 107.22675180 106.98907207
stress 0.3421 -0.0639 -0.2143 -0.1608 -0.0861 0.8382
Se1 -0.00156 0.04868 0.09422
Br1 0.05970 -0.06266 0.07933
Br2 -0.13852 -0.05080 0.04572
Br3 -0.18231 -0.16442 0.00224
Br4 0.08028 -0.06987 -0.01530
Br5 0.18780 0.15293 -0.05663
Br6 -0.06953 0.10172 0.02654
Br7 -0.04714 0.05879 -0.07088
Br8 0.11138 0.02600 -0.02715
Br9 0.13724 -0.16846 -0.07793
Br10 -0.18231 -0.14454 0.05779
Br11 -0.18791 -0.15256 0.05641
Br12 0.12445 0.07835 0.00314
Br13 -0.05997 0.06040 -0.08071
Br14 0.17913 0.16670 0.00300
Br15 0.09057 -0.12130 -0.07000
Br16 0.05935 -0.06170 0.07650
Br17 -0.13833 0.16726 0.07586
Br18 0.08057 -0.06240 0.01538
Br19 0.17525 0.15718 -0.00723
Br20 -0.08131 0.06957 0.00818
Br21 -0.09611 -0.05667 0.00140
Br22 -0.13340 0.16400 0.07901
Lu1 -0.01942 -0.02633 -0.06244
Ta1 -0.04821 0.10973 0.16121
Ta2 0.05732 -0.10705 -0.14782
Ta3 0.04298 -0.11257 -0.16984

strain xy -2%
b1 5×4×2 -0.59943267 125.60654499 125.00711233
b2 5×4×2 -0.73743728 113.74139904 113.00396175
b3 5×4×2 -0.23930798 107.22675180 106.98744382
stress -0.4054 -0.0002 0.1882 0.1643 0.1044 -0.8627
Se1 0.00162 -0.04604 -0.09324
Br1 -0.05546 0.06012 -0.07578
Br2 0.14864 0.05889 -0.04895
Br3 0.20227 0.17940 -0.00591
Br4 -0.07660 0.06296 0.01183
Br5 -0.20410 -0.16298 0.06492
Br6 0.06656 -0.09648 -0.02268
Br7 0.04480 -0.05884 0.07138
Br8 -0.11886 -0.03821 0.02985
Br9 -0.12930 0.15247 0.07126
Br10 0.19808 0.15446 -0.06613
Br11 0.20621 0.16441 -0.06530
Br12 -0.13609 -0.08615 -0.00122
Br13 0.05733 -0.05812 0.07733
Br14 -0.20019 -0.18224 0.00062
Br15 -0.08834 0.11499 0.06837
Br16 -0.05651 0.05956 -0.07255
Br17 0.12994 -0.15080 -0.06904
Br18 -0.07652 0.05668 -0.01515
Br19 -0.19437 -0.17044 0.00903
Br20 0.07684 -0.06350 -0.00996
Br21 0.10525 0.06811 -0.00507
Br22 0.12539 -0.14805 -0.07221
Lu1 0.02125 0.02725 0.06109
Ta1 0.04090 -0.10659 -0.15759
Ta2 -0.05184 0.10062 0.14970
Ta3 -0.03689 0.10853 0.16536
```

A change of one cycle is a polarisation of one electron's charge times that vector over the volume. For the strain xy the phases change by -0.00102, 0.00434, 0.00163 over 4%. Multiplying by the unstrained vectors, dividing by 836.64 Å³ and by the strain, and taking 1 e/Å² as 16.022 C/m² gives 0.004, 0.013, 0.016 C/m² along x, y and z. Here and below a 3×6 matrix has the polarisation along x, y and z as rows and the strains xx, yy, zz, yz, xz and xy as columns. With the atoms held, and averaged over the symmetry, the piezoelectric tensor e in C/m² is:

```
-0.006  -0.006   0.010  -0.015   0.011   0.004
 0.006  -0.004  -0.002   0.002   0.005   0.013
 0.005   0.004  -0.004  -0.005  -0.010   0.016
```

Real atoms don't stay put. The strain's forces on them, Λ, shift them by Φ⁻¹Λ, where Φ is the force constants, and the Born charges turn those shifts into a polarisation. The shifts, in Å for a strain of 1, are the following for one atom of each site, along x, y and z:

| Site | xx | yy | zz | yz | xz | xy |
| --- | --- | --- | --- | --- | --- | --- |
| Se1 | -0.16 0.25 0.73 | -0.05 0.29 0.08 | -0.24 0.44 0.82 | -0.26 0.61 0.05 | 0.64 -0.29 0.01 | 0.20 -0.21 -0.04 |
| Br1 | -0.47 -0.30 -0.05 | -0.46 0.73 0.00 | 1.22 -0.63 -3.01 | 0.77 -0.51 0.32 | 0.29 0.65 -0.18 | 0.71 -0.51 0.16 |
| Br2 | -1.08 -0.47 0.35 | -0.53 -0.94 -0.71 | -0.53 0.02 0.09 | 0.05 -0.02 -0.83 | -0.46 0.17 -0.54 | -1.34 -0.24 0.05 |
| Br3 | -1.59 -1.27 -0.26 | -0.07 -0.78 -0.13 | -0.69 1.38 0.99 | -0.28 0.38 -0.75 | 0.19 -0.21 -1.89 | -0.97 -0.51 -0.17 |
| Br4 | -1.62 -0.61 0.01 | 0.14 1.79 0.42 | 0.38 0.37 -1.12 | -0.04 -0.19 0.85 | 0.29 -0.20 -0.68 | 0.88 -0.57 -0.25 |
| Br5 | 0.85 0.78 0.01 | 0.65 0.71 0.18 | 0.32 0.07 0.36 | -0.23 0.17 1.26 | -0.21 0.32 1.91 | 0.94 0.77 0.11 |
| Br6 | 1.72 0.47 -0.52 | 0.42 -1.40 -0.43 | -0.29 -0.71 0.93 | -0.19 -0.30 -0.88 | -0.90 0.24 0.58 | -0.76 0.89 0.00 |
| Br7 | 0.86 0.14 0.63 | 0.28 -0.93 -0.15 | -0.02 0.48 2.65 | -0.56 1.12 -0.46 | 1.99 -0.77 0.07 | -0.47 0.14 -0.11 |
| Br8 | 1.19 0.47 0.37 | 0.11 1.44 0.32 | -0.44 0.65 0.64 | -0.24 0.64 1.09 | 0.20 -0.32 0.50 | 1.41 0.05 0.02 |
| Br9 | -2.12 -0.71 -0.04 | 0.63 1.81 0.68 | 0.38 1.39 1.29 | -0.23 0.68 1.28 | 0.20 -0.70 0.30 | 1.04 -0.24 -0.24 |
| Br10 | -1.02 -0.97 -0.04 | 0.05 -1.29 -0.02 | -0.48 -0.04 -0.58 | -0.13 0.00 -1.24 | -0.82 0.22 -1.75 | -0.98 -0.37 -0.01 |
| Br11 | -0.84 -1.00 -0.06 | -0.80 -0.68 -0.02 | 0.13 0.03 -0.27 | 0.36 -0.46 -1.35 | 1.19 -0.66 -1.63 | -0.91 -1.04 -0.16 |
| Br12 | 1.06 0.93 -0.14 | 0.48 0.48 -0.05 | -0.39 -0.06 -1.33 | 0.15 -0.31 0.60 | -1.27 0.38 0.25 | 1.12 0.36 0.29 |
| Br13 | 0.82 0.01 -0.05 | 0.08 -0.73 0.19 | -0.78 0.42 3.00 | -0.46 0.57 -0.25 | 0.58 -0.99 0.41 | -0.68 0.33 -0.17 |
| Br14 | 1.17 1.18 -0.38 | 0.46 0.67 -0.09 | 0.48 -1.12 -1.05 | 0.24 -0.71 0.83 | -1.18 0.53 1.73 | 0.73 1.08 0.04 |
| Br15 | -1.48 0.18 0.39 | -0.11 1.87 0.58 | -0.15 0.80 1.21 | -0.24 1.29 0.87 | 1.21 -0.59 0.16 | 1.21 -0.64 -0.03 |
| Br16 | -1.42 -0.27 -0.18 | 0.07 0.52 0.03 | 0.67 -0.39 -3.15 | 0.50 -0.69 0.26 | -1.56 1.18 -0.51 | 0.41 -0.04 0.12 |
| Br17 | 2.10 0.37 0.03 | -0.72 -1.62 -0.64 | 0.22 -1.19 -1.13 | 0.33 -0.87 -1.36 | 0.60 0.23 -0.12 | -1.04 0.00 0.19 |
| Br18 | -1.85 -0.43 -0.30 | 0.46 1.35 0.17 | -0.28 0.16 -1.28 | 0.13 0.11 0.83 | -1.28 0.37 -0.73 | 0.81 0.00 -0.07 |
| Br19 | 1.72 0.95 0.49 | -0.24 1.04 0.12 | 0.94 -0.94 -1.04 | 0.53 -0.79 1.26 | 0.81 -0.25 1.91 | 1.03 0.20 0.16 |
| Br20 | 1.63 0.27 0.04 | -0.33 -1.66 -0.32 | 0.07 -0.24 1.18 | -0.01 -0.17 -0.67 | 0.78 -0.12 0.86 | -0.87 0.32 0.22 |
| Br21 | -1.41 -0.33 0.30 | -0.37 -0.33 0.40 | -0.22 0.59 2.40 | -0.17 0.92 -0.48 | 1.00 -0.43 -0.36 | -1.00 -0.65 -0.25 |
| Br22 | 1.78 0.57 -0.35 | -0.09 -1.98 -0.68 | -0.43 -1.17 -1.33 | -0.06 -1.07 -1.13 | -1.20 0.98 -0.22 | -1.14 0.69 0.12 |
| Lu1 | -0.03 0.00 -0.71 | 0.00 -0.14 0.06 | -0.32 0.18 0.64 | -0.20 0.21 0.13 | -1.03 0.18 -0.13 | -0.26 0.15 0.03 |
| Ta1 | -0.40 -0.27 -0.11 | 0.31 0.09 0.09 | -0.19 0.81 1.08 | -0.16 0.17 0.36 | 0.05 -0.10 0.07 | -0.01 0.16 -0.09 |
| Ta2 | 0.49 -0.04 0.10 | -0.55 0.01 0.02 | 0.61 -0.70 -0.93 | 0.33 -0.38 -0.30 | 0.90 -0.29 0.11 | 0.03 -0.41 0.05 |
| Ta3 | 0.08 0.11 -0.26 | 0.19 -0.33 -0.07 | 0.01 -0.61 -1.08 | 0.05 -0.40 -0.31 | -1.01 0.45 -0.12 | -0.11 0.28 0.02 |

They add this to e, in C/m²:

```
 0.009  -0.017   0.000  -0.009  -0.018  -0.004
-0.005  -0.007   0.005   0.018  -0.010  -0.013
-0.017   0.001   0.041  -0.020  -0.001  -0.017
```

So the whole tensor is:

```
 0.003  -0.023   0.010  -0.024  -0.007  -0.001
 0.001  -0.011   0.003   0.020  -0.006   0.001
-0.012   0.005   0.037  -0.025  -0.011  -0.002
```

Its largest entry has a size of 0.04 ± 0.01 C/m². None of the tests changes it in these digits.

The same shifts lower the elastic constants by ΛᵀΦ⁻¹Λ/V, from a mean of 88.4 GPa for C₁₁, C₂₂ and C₃₃ with the atoms held to 25.3. At zero field, in GPa, they are:

```
25.0   5.6   8.5   1.1  -0.4   0.7
 5.6  23.4   6.8  -2.2   0.0   0.5
 8.5   6.8  27.7   2.5   0.6  -0.5
 1.1  -2.2   2.5   7.8  -0.2  -0.2
-0.4   0.0   0.6  -0.2   7.5   0.8
 0.7   0.5  -0.5  -0.2   0.8   6.1
```

The response to a stress is d = e C⁻¹, in pC/N:

```
 0.27  -1.73   1.08  -3.99  -1.13   0.06
-0.04  -0.21  -0.05   2.51  -0.70   0.28
-0.96  -0.56   2.14  -3.98  -1.75   0.10
```

Over all directions, the largest longitudinal coefficient, the charge on two faces for a force across them, is 3.4 ± 0.1 pC/N, along (0.08, -0.50, 0.86). Worked out again, it changes by 0.03 with every frequency raised by 0.07%, as the tests moved the first frozen mode, with its noise added in quadrature; by 0.01 with the Born charges raised by the program's estimate of their error. In quadrature those give 0.03. The strained cells' mesh, cutoff and step weren't tested, and aren't in these error bars. In Kelvin's form, which doubles the shear constants, the lowest eigenvalue of the elastic constants is 11.0 GPa.

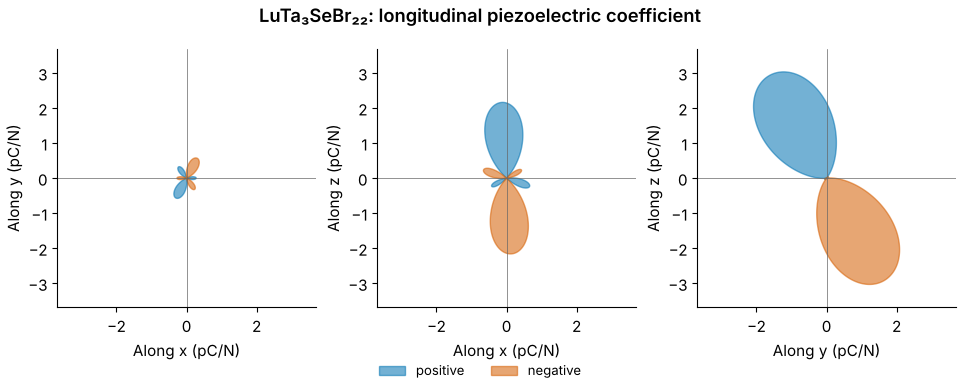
The longitudinal piezoelectric coefficient of polymorph S2 of LuTa3SeBr22 in the three Cartesian planes. The distance from the centre is its size along that direction, and the colour its sign. A plane that looks empty has almost none.

## Polarisation

The point group 1 is polar. A polarisation has a meaning only against a non-polar reference, and the nearest centrosymmetric arrangement that was found in this cell needs an atom to move by 1.87 Å, so none is given.

## Second harmonics

Third-order perturbation theory in r²SCAN gives the electrons' static second-order susceptibility, half of which is the second-harmonic tensor. In pm/V, with the harmonic's polarisation as rows and the pump's pairs xx, yy, zz, yz, xz and xy as columns, it returned the susceptibility:

```
 1.2195  -2.2506   3.2274  -2.1889   4.9778  -1.2680
-1.2680   7.2851   3.9558  -3.1110  -2.1889  -2.2506
 4.9778  -3.1110  -7.4643   3.9558   3.2274  -2.1889
```

Halved and averaged over the symmetry, that is:

```
 0.610  -1.125   1.614  -1.094   2.489  -0.634
-0.634   3.643   1.978  -1.555  -1.094  -1.125
 2.489  -1.555  -3.732   1.978   1.614  -1.094
```

The largest static second-harmonic coefficient is d₃₃ = -3.732 ± 0.006 pm/V, and the root mean square for a powder is 3.50. That error bar is the program's own estimate, and leaves out the cutoff and the relaxation's tolerance, which can matter more. These are the limits at long wavelength. The indices' dispersion, which decides whether the phases can be matched, isn't included.

The error bars are numerical, and rounded up. They leave out the functional's own error, which is usually the larger, and all effects of temperature.

These are this log's own runs. The modes and the unstrained crystal's tensors are from those of the earlier logs, whose wall times name their builds.

```
Our DFT code, r²SCAN+rVV10, the stress and forces of a strained cell: 27 atoms (P1 at rest), 5×4×2 k-points, 500 eV, 17 s (median of 12 runs) on one NVIDIA H100 GPU
```

## Limits

All values are at 0 K, for a single domain.
